# Powder patterns and thermal motion: USb3Ir2, polymorph F1

DFT here is VASP in r²SCAN+rVV10.

USb3Ir2 is treated as an alloy, with no charges.

The potential here is PET-OMat (pet-omat-s v1.0.0), an open one that learned PBE and covers these elements. It has no spin–orbit coupling, and no bar covers that. U is given a mass of 238.03, and the heat and damage of radioactive decay are left out.

A powder pattern is how a laboratory would recognise the phase. The lines' places follow from the cell by Bragg's law, λ = 2d sin θ, and their strengths from the structure factor F = Σ f·exp(−2π² g·U·g)·exp(2πi g·r), summed over the atoms. Here g is the reciprocal vector of length 1/d, r an atom's place, U its tensor of mean square displacements, and f its scattering strength. For X-rays f starts at the atomic number and falls with sin θ/λ, and for neutrons it's a fixed length, which doesn't grow with the atomic number. Both come from standard tables for neutral, natural atoms. The wavelength is set to λ = 1.5406 Å (copper Kα₁) throughout.

Polymorph F1's values are those of ordering F1-1 (C2/c, 24 atoms) alone. It stands for 100% of the weight at 300 K, which is its own and that of any other orderings that weren't calculated and are assigned to it. It is periodic, so disorder among the sites isn't included.

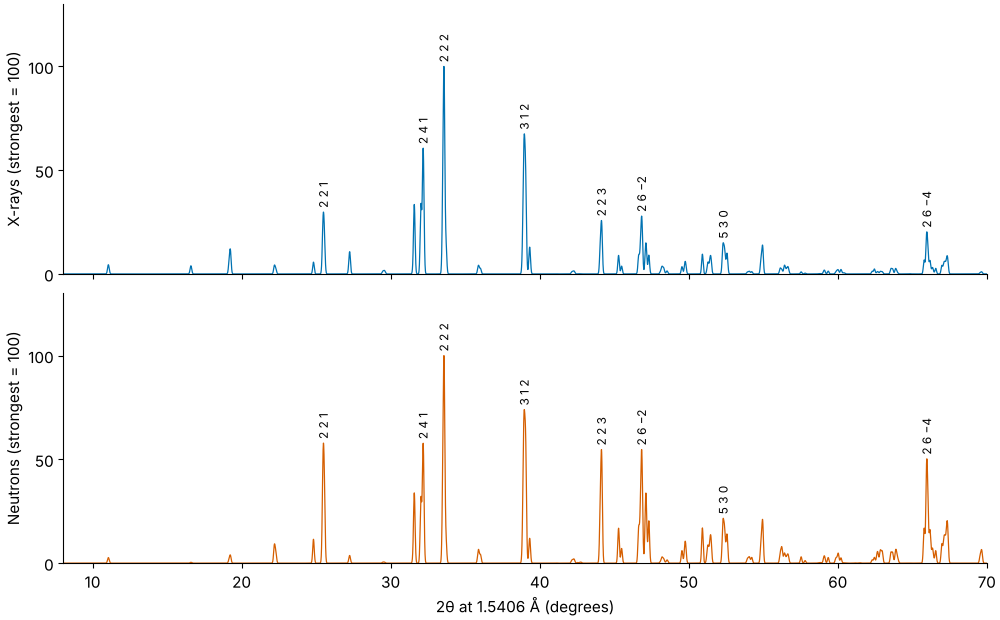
The calculated powder pattern of F1, for X-rays (top) and neutrons (bottom). Lines are given a full width of 0.12°, and some strong peaks are labelled, in the conventional cell of F1, by the reflection that adds the most at their top.

## Polymorph F1

DFT's static cell, in C2/c, has a = 9.180, b = 15.926 and c = 7.184 Å, with α = 90.0°, β = 90.0° and γ = 90.0°. The thermal strain comes from PET-OMat's phonons in twelve strained cells. To first order it is the elastic compliance times Σ E·γ/V, where E is a mode's energy with its zero-point part, γ its Grüneisen tensor and V the volume. At 300 K that gives 0.80%, 0.07% and −0.22% along a, b and c. The cell then has a = 9.253, b = 15.937 and c = 7.168 Å, with α = 90.0°, β = 90.1° and γ = 90.0°, which is 0.6% larger in volume. The fractional coordinates are left as DFT's.

### Thermal motion

An atom of mass m has U = Σ E·e·e*/(m·ω²), averaged over the mesh's wave vectors and summed over the branches, where E is a mode's energy with its zero-point part and e the atom's part of its eigenvector. These come from PET-OMat's harmonic phonons, on a mesh of 10×8×8. A finite mesh misses a little of the longest waves' motion. At 300 K the distinct sites have the following, in Å², with B = 8π²U for the mean.

| Element and Wyckoff letter | x | y | z | Least U | Middle | Greatest | Mean U | B |
| --- | --- | --- | --- | --- | --- | --- | --- | --- |
| Sb f | 0.2528 | 0.1639 | 0.9291 | 0.0043 | 0.0056 | 0.0079 | 0.0059 | 0.47 |
| Sb f | 0.3783 | 0.2059 | 0.4300 | 0.0043 | 0.0056 | 0.0081 | 0.0060 | 0.47 |
| Sb f | 0.3698 | 0.4583 | 0.4289 | 0.0043 | 0.0055 | 0.0080 | 0.0059 | 0.47 |
| Ir f | 0.2276 | 0.4235 | 0.7500 | 0.0047 | 0.0057 | 0.0162 | 0.0089 | 0.70 |
| Ir e | 0.0002 | 0.3509 | 0.2508 | 0.0047 | 0.0057 | 0.0184 | 0.0096 | 0.76 |
| Ir e | 0.0000 | 0.1661 | 0.7506 | 0.0036 | 0.0037 | 0.0061 | 0.0045 | 0.35 |
| U b | 0.5001 | 0.9999 | 0.0000 | 0.0079 | 0.0080 | 0.0098 | 0.0085 | 0.67 |
| U e | 0.9999 | 0.1669 | 0.2506 | 0.0068 | 0.0068 | 0.0086 | 0.0074 | 0.58 |

| T (K) | Mean U of Sb | Mean U of Ir | Mean U of U |
| --- | --- | --- | --- |
| 0 | 0.0012 | 0.0011 | 0.0011 |
| 100 | 0.0023 | 0.0028 | 0.0028 |
| 200 | 0.0041 | 0.0054 | 0.0054 |
| 300 | 0.0060 | 0.0080 | 0.0080 |
| 400 | 0.0079 | 0.0106 | 0.0106 |
| 600 | 0.0117 | 0.0158 | 0.0159 |
| 900 | 0.0176 | 0.0237 | 0.0238 |

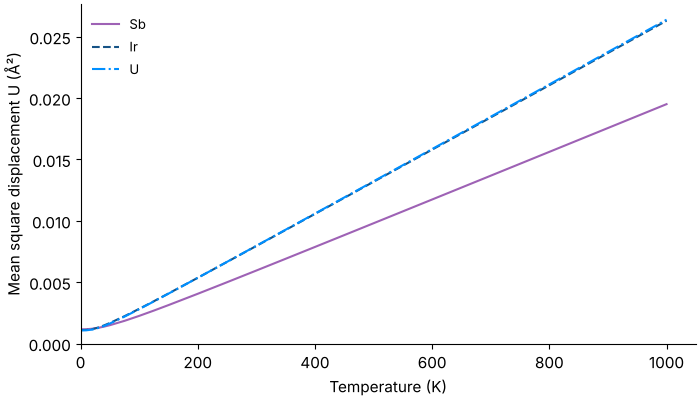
The harmonic mean square displacement along one direction in F1, averaged over directions and over each element's atoms. What remains at 0 K is zero-point motion.

### The strongest X-ray line, worked through

For 0 4 2, d = 2.6645 Å, so 2θ = 33.61° and sin θ/λ = 0.1877 per Å. Each element's sum is over its atoms in the calculated cell of 24, and holds their phases and thermal factors.

| Element | f (electrons) | Sum, real part | Imaginary part |
| --- | --- | --- | --- |
| Sb | 41.70 | −0.992 | 0.185 |
| Ir | 66.11 | −3.868 | 0.695 |
| U | 78.18 | −2.861 | 0.530 |

Adding f times each sum gives |F| = 529.4 electrons. The line's strength is |F|² times the number of equivalent reflections, 4, times the Lorentz and polarisation factor (1 + cos²2θ)/(sin²θ·cos θ) = 21.2. Neutrons have the same form without the factor 1 + cos²2θ.

### Lines

From 2θ = 3.1° to 70°, 171 distinct reflections reach 1% of the strongest for X-rays or for neutrons. These are the 150 strongest. Reflections that overlap are listed apart.

| h k l | d (Å) | 2θ (°) | Equivalents | X-ray F (electrons) | X-ray strength (strongest = 100) | Neutron F (fm) | Neutron strength (strongest = 100) |
| --- | --- | --- | --- | --- | --- | --- | --- |
| 1 1 0 | 8.0022 | 11.05 | 4 | 51.5 | 9.5 | 5.6 | 4.8 |
| 0 2 0 | 7.9684 | 11.09 | 2 | 52.3 | 4.9 | 5.8 | 2.6 |
| 1 1 −1 | 5.3447 | 16.57 | 4 | 52.6 | 4.3 | 2.4 | 0.4 |
| 1 1 1 | 5.3335 | 16.61 | 4 | 51.8 | 4.2 | 2.3 | 0.4 |
| 0 2 1 | 5.3290 | 16.62 | 4 | 50.6 | 4.0 | 2.2 | 0.3 |
| 2 0 0 | 4.6267 | 19.17 | 2 | 161.9 | 15.3 | 12.7 | 4.2 |
| 1 3 0 | 4.6070 | 19.25 | 4 | 162.9 | 30.7 | 12.9 | 8.6 |
| 2 2 0 | 4.0011 | 22.20 | 4 | 114.9 | 11.4 | 23.0 | 20.7 |
| 0 4 0 | 3.9842 | 22.30 | 2 | 124.4 | 6.6 | 24.7 | 11.8 |
| 0 0 2 | 3.5839 | 24.82 | 2 | 222.2 | 16.8 | 42.7 | 28.7 |
| 2 2 −1 | 3.4968 | 25.45 | 4 | 254.5 | 41.9 | 47.7 | 68.3 |
| 2 2 1 | 3.4905 | 25.50 | 4 | 254.7 | 41.8 | 47.7 | 68.1 |
| 0 4 1 | 3.4824 | 25.56 | 4 | 242.9 | 37.8 | 45.9 | 62.9 |
| 1 1 −2 | 3.2734 | 27.22 | 4 | 144.7 | 11.7 | 11.5 | 3.5 |
| 0 2 2 | 3.2685 | 27.26 | 4 | 141.0 | 11.1 | 10.9 | 3.2 |
| 1 1 2 | 3.2683 | 27.26 | 4 | 142.8 | 11.4 | 11.2 | 3.3 |
| 3 1 0 | 3.0282 | 29.47 | 4 | 85.6 | 3.5 | 6.9 | 1.1 |
| 2 4 0 | 3.0190 | 29.56 | 4 | 81.5 | 3.1 | 6.2 | 0.9 |
| 2 0 −2 | 2.8366 | 31.51 | 2 | 144.8 | 4.3 | 18.7 | 3.5 |
| 1 3 −2 | 2.8304 | 31.58 | 4 | 387.1 | 61.2 | 51.2 | 52.5 |
| 2 0 2 | 2.8300 | 31.59 | 2 | 384.4 | 30.1 | 50.9 | 25.8 |
| 1 3 2 | 2.8271 | 31.62 | 4 | 140.3 | 8.0 | 18.1 | 6.5 |
| 3 1 −1 | 2.7919 | 32.03 | 4 | 492.1 | 95.9 | 62.6 | 76.2 |
| 2 4 1 | 2.7807 | 32.16 | 4 | 499.7 | 98.0 | 63.8 | 78.7 |
| 1 5 1 | 2.7772 | 32.21 | 4 | 492.3 | 94.8 | 62.7 | 75.8 |
| 2 2 −2 | 2.6724 | 33.51 | 4 | 515.9 | 95.6 | 69.5 | 86.4 |
| 3 3 0 | 2.6674 | 33.57 | 4 | 476.6 | 81.2 | 55.5 | 54.9 |
| 2 2 2 | 2.6668 | 33.58 | 4 | 513.4 | 94.2 | 69.2 | 85.2 |
| 0 4 2 | 2.6645 | 33.61 | 4 | 529.4 | 100.0 | 71.8 | 91.6 |
| 0 6 0 | 2.6561 | 33.72 | 2 | 462.9 | 38.0 | 53.4 | 25.2 |
| 3 3 −1 | 2.5016 | 35.87 | 4 | 147.0 | 6.7 | 23.8 | 9.0 |
| 3 3 1 | 2.4982 | 35.92 | 4 | 152.0 | 7.1 | 24.6 | 9.5 |
| 0 6 1 | 2.4906 | 36.03 | 4 | 154.1 | 7.3 | 24.8 | 9.6 |
| 3 1 −2 | 2.3158 | 38.86 | 4 | 237.1 | 14.6 | 28.9 | 11.4 |
| 4 0 0 | 2.3133 | 38.90 | 2 | 598.3 | 46.3 | 87.2 | 51.8 |
| 2 4 −2 | 2.3108 | 38.94 | 4 | 469.1 | 56.8 | 61.5 | 51.3 |
| 3 1 2 | 2.3104 | 38.95 | 4 | 465.9 | 56.0 | 60.9 | 50.4 |
| 1 5 −2 | 2.3074 | 39.00 | 4 | 475.2 | 58.1 | 62.4 | 52.7 |
| 2 4 2 | 2.3072 | 39.01 | 4 | 241.2 | 15.0 | 29.7 | 12.0 |
| 1 5 2 | 2.3056 | 39.04 | 4 | 255.2 | 16.7 | 31.8 | 13.7 |
| 2 6 0 | 2.3035 | 39.07 | 4 | 590.5 | 89.4 | 86.0 | 100.0 |
| 1 1 −3 | 2.2907 | 39.30 | 4 | 232.4 | 13.7 | 28.3 | 10.7 |
| 0 2 3 | 2.2886 | 39.34 | 4 | 234.0 | 13.8 | 28.5 | 10.9 |
| 1 1 3 | 2.2881 | 39.35 | 4 | 233.7 | 13.8 | 28.4 | 10.8 |
| 3 3 −2 | 2.1420 | 42.15 | 4 | 110.6 | 2.6 | 16.0 | 3.0 |
| 3 3 2 | 2.1376 | 42.24 | 4 | 110.0 | 2.6 | 15.9 | 3.0 |
| 0 6 2 | 2.1340 | 42.32 | 4 | 120.7 | 3.1 | 17.8 | 3.7 |
| 2 2 −3 | 2.0533 | 44.07 | 4 | 422.1 | 34.9 | 75.6 | 62.4 |
| 2 2 3 | 2.0495 | 44.15 | 4 | 423.2 | 34.9 | 75.8 | 62.5 |
| 0 4 3 | 2.0491 | 44.16 | 4 | 408.8 | 32.6 | 73.5 | 58.7 |
| 4 4 0 | 2.0006 | 45.29 | 4 | 378.7 | 26.4 | 63.6 | 42.0 |
| 0 8 0 | 1.9921 | 45.50 | 2 | 349.6 | 11.1 | 58.5 | 17.7 |
| 4 0 −2 | 1.9458 | 46.64 | 2 | 537.7 | 24.9 | 90.8 | 40.8 |
| 4 0 2 | 1.9414 | 46.75 | 2 | 506.6 | 22.0 | 86.2 | 36.6 |
| 2 6 −2 | 1.9388 | 46.82 | 4 | 500.2 | 42.8 | 85.2 | 71.3 |
| 2 6 2 | 1.9367 | 46.87 | 4 | 527.4 | 47.4 | 89.2 | 78.1 |
| 4 4 −1 | 1.9280 | 47.10 | 4 | 391.8 | 25.9 | 71.1 | 49.1 |
| 4 4 1 | 1.9259 | 47.15 | 4 | 387.3 | 25.2 | 70.4 | 48.1 |
| 0 8 1 | 1.9193 | 47.32 | 4 | 400.2 | 26.7 | 72.5 | 50.7 |
| 4 2 −2 | 1.8902 | 48.10 | 4 | 130.1 | 2.7 | 12.5 | 1.5 |
| 3 5 −2 | 1.8866 | 48.20 | 4 | 174.3 | 4.9 | 19.4 | 3.5 |
| 4 2 2 | 1.8863 | 48.21 | 4 | 164.8 | 4.3 | 17.7 | 2.9 |
| 3 5 2 | 1.8836 | 48.28 | 4 | 142.5 | 3.2 | 14.6 | 2.0 |
| 1 7 −2 | 1.8821 | 48.32 | 4 | 156.3 | 3.9 | 16.5 | 2.5 |
| 1 7 2 | 1.8811 | 48.35 | 4 | 128.5 | 2.6 | 12.5 | 1.4 |
| 5 1 0 | 1.8383 | 49.55 | 4 | 262.2 | 10.3 | 41.1 | 15.1 |
| 3 7 0 | 1.8317 | 49.74 | 4 | 264.4 | 10.4 | 41.4 | 15.2 |
| 2 8 0 | 1.8297 | 49.80 | 4 | 269.2 | 10.8 | 42.6 | 16.1 |
| 0 0 4 | 1.7920 | 50.92 | 2 | 631.4 | 28.1 | 99.6 | 42.4 |
| 5 1 −1 | 1.7817 | 51.23 | 4 | 110.2 | 1.7 | 22.6 | 4.3 |
| 3 3 −3 | 1.7816 | 51.24 | 4 | 113.8 | 1.8 | 20.8 | 3.6 |
| 5 1 1 | 1.7796 | 51.30 | 4 | 314.8 | 13.8 | 42.4 | 15.1 |
| 3 3 3 | 1.7778 | 51.35 | 4 | 114.3 | 1.8 | 21.0 | 3.7 |
| 0 6 3 | 1.7763 | 51.40 | 4 | 119.8 | 2.0 | 21.7 | 4.0 |
| 3 7 −1 | 1.7753 | 51.43 | 4 | 302.7 | 12.6 | 40.2 | 13.6 |
| 3 7 1 | 1.7741 | 51.47 | 4 | 122.4 | 2.1 | 24.8 | 5.2 |
| 2 8 −1 | 1.7733 | 51.49 | 4 | 326.1 | 14.6 | 44.5 | 16.6 |
| 2 8 1 | 1.7724 | 51.52 | 4 | 106.8 | 1.6 | 21.8 | 4.0 |
| 4 4 −2 | 1.7484 | 52.28 | 4 | 282.7 | 10.6 | 42.6 | 14.9 |
| 0 2 4 | 1.7483 | 52.28 | 4 | 116.4 | 1.8 | 16.9 | 2.3 |
| 1 1 4 | 1.7479 | 52.30 | 4 | 122.1 | 2.0 | 17.7 | 2.6 |
| 5 3 0 | 1.7476 | 52.31 | 4 | 420.9 | 23.5 | 56.8 | 26.3 |
| 4 4 2 | 1.7453 | 52.38 | 4 | 280.6 | 10.4 | 42.3 | 14.6 |
| 4 6 0 | 1.7445 | 52.41 | 4 | 413.1 | 22.6 | 55.4 | 25.0 |
| 0 8 2 | 1.7412 | 52.51 | 4 | 262.9 | 9.1 | 38.8 | 12.2 |
| 1 9 0 | 1.7392 | 52.58 | 4 | 434.8 | 24.8 | 59.4 | 28.5 |
| 5 3 −1 | 1.6988 | 53.93 | 4 | 132.6 | 2.2 | 23.3 | 4.2 |
| 4 6 −1 | 1.6957 | 54.04 | 4 | 97.7 | 1.2 | 18.1 | 2.6 |
| 4 6 1 | 1.6943 | 54.08 | 4 | 147.1 | 2.7 | 25.8 | 5.2 |
| 1 9 −1 | 1.6903 | 54.22 | 4 | 92.1 | 1.0 | 17.4 | 2.3 |
| 1 9 1 | 1.6900 | 54.23 | 4 | 135.5 | 2.2 | 24.3 | 4.5 |
| 2 0 −4 | 1.6724 | 54.85 | 2 | 569.9 | 19.4 | 80.8 | 24.7 |
| 1 3 4 | 1.6694 | 54.96 | 4 | 569.7 | 38.5 | 80.9 | 49.3 |
| 5 1 −2 | 1.6373 | 56.13 | 4 | 213.7 | 5.2 | 23.7 | 4.1 |
| 2 2 −4 | 1.6367 | 56.15 | 4 | 157.6 | 2.8 | 32.6 | 7.7 |
| 0 4 4 | 1.6343 | 56.24 | 4 | 165.5 | 3.1 | 34.2 | 8.5 |
| 2 2 4 | 1.6341 | 56.25 | 4 | 154.6 | 2.7 | 32.1 | 7.5 |
| 3 7 2 | 1.6301 | 56.40 | 4 | 210.4 | 5.0 | 23.2 | 3.9 |
| 2 8 2 | 1.6290 | 56.44 | 4 | 200.6 | 4.5 | 21.3 | 3.3 |
| 4 2 −3 | 1.6289 | 56.45 | 4 | 182.8 | 3.7 | 23.7 | 4.1 |
| 3 5 −3 | 1.6264 | 56.54 | 4 | 177.5 | 3.5 | 23.0 | 3.8 |
| 4 2 3 | 1.6251 | 56.59 | 4 | 172.2 | 3.3 | 22.1 | 3.5 |
| 3 5 3 | 1.6235 | 56.65 | 4 | 181.0 | 3.6 | 23.5 | 4.0 |
| 1 7 −3 | 1.6232 | 56.66 | 4 | 163.7 | 3.0 | 20.4 | 3.0 |
| 1 7 3 | 1.6222 | 56.70 | 4 | 172.4 | 3.3 | 21.8 | 3.4 |
| 5 5 0 | 1.6004 | 57.54 | 4 | 167.3 | 3.0 | 33.0 | 7.6 |
| 0 10 0 | 1.5937 | 57.81 | 2 | 147.6 | 1.2 | 29.6 | 3.1 |
| 5 5 −1 | 1.5627 | 59.07 | 4 | 179.7 | 3.3 | 27.9 | 5.2 |
| 5 5 1 | 1.5613 | 59.13 | 4 | 178.5 | 3.2 | 27.7 | 5.2 |
| 0 10 1 | 1.5557 | 59.36 | 4 | 200.8 | 4.0 | 31.7 | 6.7 |
| 3 1 −4 | 1.5438 | 59.86 | 4 | 138.3 | 1.9 | 26.4 | 4.6 |
| 6 0 0 | 1.5422 | 59.93 | 2 | 214.6 | 2.2 | 27.9 | 2.6 |
| 2 4 4 | 1.5399 | 60.03 | 4 | 145.0 | 2.0 | 27.7 | 5.1 |
| 1 5 4 | 1.5397 | 60.04 | 4 | 150.0 | 2.2 | 28.7 | 5.4 |
| 3 9 0 | 1.5357 | 60.21 | 4 | 227.4 | 5.0 | 30.4 | 6.0 |
| 3 3 −4 | 1.4889 | 62.31 | 4 | 207.0 | 3.8 | 24.9 | 3.9 |
| 3 3 4 | 1.4860 | 62.45 | 4 | 207.3 | 3.8 | 25.0 | 3.9 |
| 0 6 4 | 1.4855 | 62.47 | 4 | 196.0 | 3.4 | 22.8 | 3.2 |
| 6 2 −1 | 1.4821 | 62.63 | 4 | 140.3 | 1.7 | 35.1 | 7.6 |
| 6 2 1 | 1.4807 | 62.69 | 4 | 168.5 | 2.5 | 39.8 | 9.7 |
| 4 8 −1 | 1.4776 | 62.84 | 4 | 165.1 | 2.4 | 39.1 | 9.4 |
| 4 8 1 | 1.4766 | 62.89 | 4 | 137.5 | 1.7 | 34.6 | 7.3 |
| 2 10 −1 | 1.4748 | 62.97 | 4 | 144.3 | 1.8 | 35.4 | 7.7 |
| 2 10 1 | 1.4743 | 63.00 | 4 | 119.2 | 1.2 | 31.2 | 6.0 |
| 5 5 −2 | 1.4625 | 63.57 | 4 | 288.7 | 7.1 | 45.0 | 12.2 |
| 5 5 2 | 1.4602 | 63.68 | 4 | 284.8 | 6.9 | 44.4 | 11.9 |
| 0 10 2 | 1.4562 | 63.87 | 4 | 269.4 | 6.1 | 41.6 | 10.4 |
| 5 1 3 | 1.4553 | 63.92 | 4 | 127.7 | 1.4 | 27.1 | 4.4 |
| 3 7 −3 | 1.4547 | 63.95 | 4 | 132.9 | 1.5 | 28.3 | 4.8 |
| 2 8 −3 | 1.4533 | 64.01 | 4 | 118.9 | 1.2 | 25.4 | 3.8 |
| 4 0 −4 | 1.4183 | 65.79 | 2 | 623.5 | 15.5 | 106.0 | 32.3 |
| 6 0 −2 | 1.4179 | 65.81 | 2 | 332.3 | 4.4 | 58.3 | 9.8 |
| 2 6 −4 | 1.4152 | 65.95 | 4 | 649.2 | 33.3 | 110.3 | 69.7 |
| 4 0 4 | 1.4150 | 65.97 | 2 | 649.0 | 16.6 | 110.4 | 34.9 |
| 2 6 4 | 1.4136 | 66.04 | 4 | 617.1 | 30.0 | 104.9 | 62.9 |
| 3 9 2 | 1.4109 | 66.18 | 4 | 345.4 | 9.4 | 61.0 | 21.2 |
| 6 4 −1 | 1.4107 | 66.19 | 4 | 325.4 | 8.3 | 50.4 | 14.4 |
| 5 7 −1 | 1.4086 | 66.30 | 4 | 89.8 | 0.6 | 20.5 | 2.4 |
| 5 7 1 | 1.4076 | 66.36 | 4 | 310.2 | 7.5 | 47.4 | 12.8 |
| 1 11 −1 | 1.4037 | 66.56 | 4 | 97.9 | 0.7 | 21.9 | 2.7 |
| 1 11 1 | 1.4035 | 66.57 | 4 | 304.5 | 7.2 | 46.5 | 12.2 |
| 6 2 −2 | 1.3960 | 66.98 | 4 | 381.7 | 11.2 | 62.0 | 21.6 |
| 6 2 2 | 1.3936 | 67.11 | 4 | 391.6 | 11.7 | 63.7 | 22.7 |
| 4 8 −2 | 1.3920 | 67.20 | 4 | 378.1 | 10.9 | 61.1 | 20.8 |
| 4 8 2 | 1.3904 | 67.29 | 4 | 368.1 | 10.3 | 59.4 | 19.7 |
| 2 10 −2 | 1.3894 | 67.34 | 4 | 394.6 | 11.8 | 64.8 | 23.3 |
| 2 10 2 | 1.3886 | 67.38 | 4 | 388.0 | 11.4 | 63.6 | 22.5 |
| 2 2 −5 | 1.3505 | 69.56 | 4 | 153.0 | 1.7 | 39.4 | 8.3 |
| 0 4 5 | 1.3489 | 69.65 | 4 | 139.4 | 1.4 | 36.9 | 7.2 |
| 2 2 5 | 1.3487 | 69.66 | 4 | 147.4 | 1.5 | 38.4 | 7.8 |

## Limits

As a test, six supercells were drawn from the harmonic phonons' own distribution of displacements, with zero-point motion. This is the rms force that the harmonic constants miss in them, as a share of the whole, at the first of 100, 300 and 600 K where it passes 40%. A large share need not shift an element's mean frequency much.

| T (K) | All atoms of F1 | Sb | Ir | U |
| --- | --- | --- | --- | --- |
| 600 | 33% | 26% | 34% | 51% |

Texture, absorption, anomalous scattering and diffuse scattering are left out. Each ordering is periodic, so lines that come only from its order would be weaker, broader or absent in a disordered sample. The neutron pattern is the nuclei's alone, with no magnetic lines. Neutrons are strongly absorbed by natural Ir, and that absorption is left out. As relaxed in the potential, F1 has only the symmetry P1 within the tolerance used, so tensors' entries that DFT's C2/c forbids, and small differences between its equal sites, shouldn't be trusted. This potential isn't exactly invariant under rotation, so that need not be a real distortion. For U in F1 51% of the rms force isn't harmonic at 600 K, so that element's motion is rough from there. The thermal strain of F1 has less symmetry than DFT's C2/c, and is averaged over that group. The part left out reaches 0.26% in one direction, against 0.81% for the whole strain, and would split some lines if it were real.


DFT did not finish relaxing F1, so its peaks' angles, and their shifts in PET-OMat's cell, are for a cell that isn't at DFT's
  minimum.